# Photoelasticity: AgB3PbF12, polymorph S1

The nominal charges in AgB3PbF12 are Ag +1, B +3, Pb +2 and F -1.

The modes are from r²SCAN+rVV10, and the response to a field from r²SCAN, in our DFT code.

A strain changes the refractive indices. The photoelastic tensor p is the slope of the inverse of ε∞ against the strain.

The relaxed cell was strained in each of the six ways, in both senses, with the atoms held at their fractional places. The stress in GPa, positive in tension, and the forces in eV/Å are from r²SCAN+rVV10 on a mesh of 5×4×4 k-points. ε∞ is from r²SCAN on a mesh of 3×3×3. Shears are engineering strains, and tensors are listed as xx, yy, zz, yz, xz and xy. Our DFT code returned:

```
strain xx +1%
stress 1.8613 0.6536 0.6443 0.0000 0.0093 0.0000
ε∞ 2.177896 2.217918 2.172105 0.000000 0.003260 0.000000
B1 0.17338 -0.01072 -0.08975
B2 0.04579 -0.00914 -0.12313
B3 -0.02726 0.04875 -0.06549
B4 -0.17338 -0.01072 0.08975
B5 -0.04579 -0.00914 0.12313
B6 0.02726 0.04875 0.06549
F1 0.24655 0.06271 -0.10474
F2 -0.29238 -0.03489 -0.07789
F3 -0.00252 -0.00289 0.03933
F4 0.02280 0.01102 0.04561
F5 -0.25677 -0.00893 -0.09973
F6 0.34374 0.00314 -0.12985
F7 -0.24655 0.06271 0.10474
F8 -0.06223 0.07542 0.00984
F9 0.00252 -0.00289 -0.03933
F10 0.29238 -0.03489 0.07789
F11 0.25677 -0.00893 0.09973
F12 -0.34374 0.00314 0.12985
F13 -0.03649 -0.03664 -0.04193
F14 -0.17594 -0.09824 0.03324
F15 0.10723 -0.07714 0.01088
F16 -0.02280 0.01102 -0.04561
F17 0.00326 0.00970 -0.05446
F18 0.11506 0.08698 0.00955
F19 -0.00326 0.00970 0.05446
F20 0.06223 0.07542 -0.00984
F21 -0.11506 0.08698 -0.00955
F22 0.17594 -0.09824 -0.03324
F23 0.03649 -0.03664 0.04193
F24 -0.10723 -0.07714 -0.01088
Ag1 -0.00297 -0.02016 -0.00022
Ag2 0.00297 -0.02016 0.00022
Pb1 -0.02275 0.00102 -0.01809
Pb2 0.02275 0.00102 0.01809

strain xx -1%
stress -1.9906 -0.7032 -0.6865 0.0000 -0.0133 0.0000
ε∞ 2.183753 2.231184 2.184905 0.000000 0.001277 0.000000
B1 -0.18905 0.00774 0.09562
B2 -0.04425 0.01124 0.13949
B3 0.03763 -0.05452 0.07439
B4 0.18905 0.00774 -0.09562
B5 0.04425 0.01124 -0.13949
B6 -0.03763 -0.05452 -0.07439
F1 -0.26028 -0.06644 0.11044
F2 0.31284 0.03684 0.08614
F3 0.00287 0.00295 -0.04004
F4 -0.02432 -0.01199 -0.04275
F5 0.27377 0.01148 0.10620
F6 -0.36289 -0.00228 0.14189
F7 0.26028 -0.06644 -0.11044
F8 0.06195 -0.07621 -0.00974
F9 -0.00287 0.00295 0.04004
F10 -0.31284 0.03684 -0.08614
F11 -0.27377 0.01148 -0.10620
F12 0.36289 -0.00228 -0.14189
F13 0.03606 0.03584 0.04074
F14 0.18303 0.10361 -0.03495
F15 -0.11102 0.08157 -0.01003
F16 0.02432 -0.01199 0.04275
F17 -0.00216 -0.00690 0.05245
F18 -0.11890 -0.08934 -0.00781
F19 0.00216 -0.00690 -0.05245
F20 -0.06195 -0.07621 0.00974
F21 0.11890 -0.08934 0.00781
F22 -0.18303 0.10361 0.03495
F23 -0.03606 0.03584 -0.04074
F24 0.11102 0.08157 0.01003
Ag1 0.00386 0.01964 0.00102
Ag2 -0.00386 0.01964 -0.00102
Pb1 0.02883 -0.00323 0.01934
Pb2 -0.02883 -0.00323 -0.01934

strain yy +1%
stress 0.6508 2.0220 0.6362 0.0000 0.0054 0.0000
ε∞ 2.173564 2.220804 2.171371 0.000000 0.002309 0.000000
B1 -0.15548 -0.01076 -0.08544
B2 0.02818 0.04119 0.15579
B3 0.12865 -0.02973 -0.09642
B4 0.15548 -0.01076 0.08544
B5 -0.02818 0.04119 -0.15579
B6 -0.12865 -0.02973 0.09642
F1 0.01438 0.07629 -0.04454
F2 -0.04675 -0.05144 0.01343
F3 0.02938 -0.01863 0.02345
F4 -0.01008 -0.01299 0.03141
F5 -0.02081 0.01163 -0.02464
F6 0.03554 0.00164 -0.00222
F7 -0.01438 0.07629 0.04454
F8 -0.06976 0.30671 0.07363
F9 -0.02938 -0.01863 -0.02345
F10 0.04675 -0.05144 -0.01343
F11 0.02081 0.01163 0.02464
F12 -0.03554 0.00164 0.00222
F13 -0.03275 -0.32217 -0.10157
F14 -0.11119 -0.21377 0.05059
F15 0.10087 -0.25896 0.05014
F16 0.01008 -0.01299 -0.03141
F17 0.01318 0.19402 -0.11733
F18 0.10943 0.28914 0.05713
F19 -0.01318 0.19402 0.11733
F20 0.06976 0.30671 -0.07363
F21 -0.10943 0.28914 -0.05713
F22 0.11119 -0.21377 -0.05059
F23 0.03275 -0.32217 0.10157
F24 -0.10087 -0.25896 -0.05014
Ag1 0.01179 -0.00291 0.00087
Ag2 -0.01179 -0.00291 -0.00087
Pb1 0.00206 0.00073 -0.00573
Pb2 -0.00206 0.00073 0.00573

strain yy -1%
stress -0.7062 -2.1588 -0.6819 0.0000 -0.0082 0.0000
ε∞ 2.188041 2.228431 2.185613 0.000000 0.002235 0.000000
B1 0.17774 0.00850 0.09053
B2 -0.02617 -0.05463 -0.17052
B3 -0.14361 0.04169 0.10465
B4 -0.17774 0.00850 -0.09053
B5 0.02617 -0.05463 0.17052
B6 0.14361 0.04169 -0.10465
F1 -0.01081 -0.07815 0.04342
F2 0.04544 0.05280 -0.01605
F3 -0.02963 0.01954 -0.02320
F4 0.00957 0.01193 -0.03090
F5 0.02165 -0.01065 0.02254
F6 -0.03195 -0.00071 0.00083
F7 0.01081 -0.07815 -0.04342
F8 0.07430 -0.32946 -0.08112
F9 0.02963 0.01954 0.02320
F10 -0.04544 0.05280 0.01605
F11 -0.02165 -0.01065 -0.02254
F12 0.03195 -0.00071 -0.00083
F13 0.03657 0.34608 0.10833
F14 0.11665 0.22287 -0.05482
F15 -0.10884 0.27625 -0.05238
F16 -0.00957 0.01193 0.03090
F17 -0.01322 -0.20005 0.12071
F18 -0.11827 -0.30577 -0.05877
F19 0.01322 -0.20005 -0.12071
F20 -0.07430 -0.32946 0.08112
F21 0.11827 -0.30577 0.05877
F22 -0.11665 0.22287 0.05482
F23 -0.03657 0.34608 -0.10833
F24 0.10884 0.27625 0.05238
Ag1 -0.01247 0.00226 -0.00060
Ag2 0.01247 0.00226 0.00060
Pb1 -0.00010 -0.00250 0.00277
Pb2 0.00010 -0.00250 -0.00277

strain zz +1%
stress 0.6402 0.6344 1.9086 0.0000 -0.0088 0.0000
ε∞ 2.174483 2.218136 2.175998 0.000000 0.001236 0.000000
B1 -0.02106 0.01288 0.13667
B2 -0.08491 -0.03881 -0.01634
B3 -0.08317 -0.00488 0.16358
B4 0.02106 0.01288 -0.13667
B5 0.08491 -0.03881 0.01634
B6 0.08317 -0.00488 -0.16358
F1 0.08221 0.01867 -0.11584
F2 -0.07432 -0.02184 -0.09419
F3 0.02684 -0.01938 0.36033
F4 -0.01078 0.00325 0.40632
F5 -0.13949 -0.01056 -0.13370
F6 0.04398 0.00161 -0.10067
F7 -0.08221 0.01867 0.11584
F8 -0.01709 0.04539 0.08422
F9 -0.02684 -0.01938 -0.36033
F10 0.07432 -0.02184 0.09419
F11 0.13949 -0.01056 0.13370
F12 -0.04398 0.00161 0.10067
F13 -0.01299 -0.09033 -0.07836
F14 -0.03045 -0.03023 0.07657
F15 0.04175 -0.04308 0.06592
F16 0.01078 0.00325 -0.40632
F17 0.01841 0.11481 -0.19125
F18 0.03993 0.04270 0.05483
F19 -0.01841 0.11481 0.19125
F20 0.01709 0.04539 -0.08422
F21 -0.03993 0.04270 -0.05483
F22 0.03045 -0.03023 -0.07657
F23 0.01299 -0.09033 0.07836
F24 -0.04175 -0.04308 -0.06592
Ag1 -0.00663 0.02092 -0.00021
Ag2 0.00663 0.02092 0.00021
Pb1 0.02181 -0.00113 0.00401
Pb2 -0.02181 -0.00113 -0.00401

strain zz -1%
stress -0.6905 -0.6836 -2.0326 0.0000 0.0067 0.0000
ε∞ 2.187140 2.230970 2.181078 0.000000 0.003272 0.000000
B1 0.02641 -0.01816 -0.17051
B2 0.09360 0.04358 0.01671
B3 0.08705 0.00606 -0.19402
B4 -0.02641 -0.01816 0.17051
B5 -0.09360 0.04358 -0.01671
B6 -0.08705 0.00606 0.19402
F1 -0.08462 -0.01785 0.11631
F2 0.07574 0.02307 0.09622
F3 -0.02866 0.02174 -0.39575
F4 0.01253 -0.00466 -0.44166
F5 0.14587 0.01256 0.12910
F6 -0.04307 -0.00057 0.10125
F7 0.08462 -0.01785 -0.11631
F8 0.01805 -0.04695 -0.08596
F9 0.02866 0.02174 0.39575
F10 -0.07574 0.02307 -0.09622
F11 -0.14587 0.01256 -0.12910
F12 0.04307 -0.00057 -0.10125
F13 0.01219 0.09170 0.07701
F14 0.03124 0.03080 -0.07957
F15 -0.04370 0.04435 -0.06556
F16 -0.01253 -0.00466 0.44166
F17 -0.01935 -0.12099 0.19536
F18 -0.04181 -0.04123 -0.05278
F19 0.01935 -0.12099 -0.19536
F20 -0.01805 -0.04695 0.08596
F21 0.04181 -0.04123 0.05278
F22 -0.03124 0.03080 0.07957
F23 -0.01219 0.09170 -0.07701
F24 0.04370 0.04435 0.06556
Ag1 0.00659 -0.02374 0.00077
Ag2 -0.00659 -0.02374 -0.00077
Pb1 -0.02256 0.00027 -0.01258
Pb2 0.02256 0.00027 0.01258

strain yz +2%
stress -0.0196 -0.0433 -0.0316 1.2448 -0.0013 0.0190
ε∞ 2.180901 2.224599 2.178558 0.003291 0.002250 -0.001531
B1 0.01626 -0.26342 0.01904
B2 0.08599 0.32331 -0.12165
B3 -0.01424 -0.12511 -0.00963
B4 -0.00116 0.25816 0.02368
B5 0.08140 -0.31876 -0.09207
B6 -0.00959 0.13104 -0.01203
F1 -0.04766 -0.10816 0.04386
F2 -0.04176 -0.01692 -0.04059
F3 0.00007 0.11177 -0.03435
F4 0.00433 0.12436 0.00535
F5 0.00408 -0.08989 -0.01871
F6 -0.00668 -0.02450 0.00181
F7 -0.04546 0.10477 0.04331
F8 -0.04752 0.13838 0.12315
F9 0.00596 -0.10901 -0.02960
F10 -0.03786 0.01834 -0.03599
F11 -0.00028 0.08987 -0.02068
F12 -0.01280 0.02575 0.00468
F13 -0.00989 -0.22452 -0.21160
F14 0.09874 0.08441 -0.09825
F15 -0.10315 0.15089 -0.11426
F16 -0.00183 -0.12285 0.01144
F17 -0.01570 -0.25558 0.30463
F18 0.09709 0.16005 0.11664
F19 -0.01456 0.23883 0.28173
F20 -0.05188 -0.14461 0.13037
F21 0.10270 -0.16013 0.11761
F22 0.09536 -0.08531 -0.09405
F23 -0.01244 0.24500 -0.22147
F24 -0.09632 -0.14916 -0.11506
Ag1 0.00502 0.00005 0.03814
Ag2 0.00639 -0.00637 0.03810
Pb1 -0.01301 -0.00661 -0.01361
Pb2 -0.01962 0.00593 -0.01993

strain yz -2%
stress -0.0196 -0.0433 -0.0316 -1.2448 -0.0013 -0.0190
ε∞ 2.180901 2.224599 2.178558 -0.003291 0.002250 0.001531
B1 0.00116 0.25816 -0.02368
B2 -0.08140 -0.31876 0.09207
B3 0.00959 0.13104 0.01203
B4 -0.01626 -0.26342 -0.01904
B5 -0.08599 0.32331 0.12165
B6 0.01424 -0.12511 0.00963
F1 0.04546 0.10477 -0.04331
F2 0.03786 0.01834 0.03599
F3 -0.00596 -0.10901 0.02960
F4 0.00183 -0.12285 -0.01144
F5 0.00028 0.08987 0.02069
F6 0.01280 0.02575 -0.00468
F7 0.04766 -0.10816 -0.04386
F8 0.05188 -0.14461 -0.13037
F9 -0.00007 0.11177 0.03435
F10 0.04176 -0.01692 0.04059
F11 -0.00408 -0.08989 0.01870
F12 0.00668 -0.02450 -0.00181
F13 0.01244 0.24500 0.22147
F14 -0.09536 -0.08531 0.09404
F15 0.09632 -0.14916 0.11506
F16 -0.00433 0.12436 -0.00535
F17 0.01456 0.23883 -0.28173
F18 -0.10270 -0.16014 -0.11761
F19 0.01570 -0.25558 -0.30463
F20 0.04752 0.13838 -0.12315
F21 -0.09709 0.16005 -0.11664
F22 -0.09874 0.08441 0.09825
F23 0.00989 -0.22452 0.21160
F24 0.10315 0.15089 0.11426
Ag1 -0.00639 -0.00637 -0.03810
Ag2 -0.00502 0.00005 -0.03814
Pb1 0.01962 0.00593 0.01993
Pb2 0.01301 -0.00661 0.01361

strain xz +2%
stress -0.0160 -0.0070 -0.0490 0.0000 1.2379 0.0000
ε∞ 2.179346 2.224550 2.180405 0.000000 0.005467 0.000000
B1 -0.14204 -0.00728 -0.05587
B2 -0.27473 0.05823 -0.12810
B3 -0.16090 -0.02422 -0.20582
B4 0.14204 -0.00728 0.05587
B5 0.27473 0.05823 0.12810
B6 0.16090 -0.02422 0.20582
F1 -0.20791 -0.04859 0.22779
F2 -0.21830 -0.04161 -0.16106
F3 0.12633 0.00399 0.00583
F4 0.11012 -0.00140 -0.10945
F5 -0.27585 0.00456 -0.25815
F6 -0.21412 -0.00191 0.15386
F7 0.20791 -0.04859 -0.22779
F8 0.02491 -0.04517 -0.03893
F9 -0.12633 0.00399 -0.00583
F10 0.21830 -0.04161 0.16106
F11 0.27585 0.00456 0.25815
F12 0.21412 -0.00191 -0.15386
F13 -0.08661 0.00460 -0.02808
F14 0.06422 0.10098 -0.08508
F15 0.03397 -0.08003 0.08699
F16 -0.11012 -0.00140 0.10945
F17 -0.12197 -0.01633 0.05771
F18 0.02829 0.08746 0.08821
F19 0.12197 -0.01633 -0.05771
F20 -0.02491 -0.04517 0.03893
F21 -0.02829 0.08746 -0.08821
F22 -0.06422 0.10098 0.08508
F23 0.08661 0.00460 0.02808
F24 -0.03397 -0.08003 -0.08699
Ag1 -0.00250 0.01791 0.00589
Ag2 0.00250 0.01791 -0.00589
Pb1 -0.03383 -0.01117 0.04296
Pb2 0.03383 -0.01117 -0.04296

strain xz -2%
stress -0.0610 -0.0340 -0.0178 0.0000 -1.2354 0.0000
ε∞ 2.182498 2.224713 2.176870 0.000000 -0.000836 0.000000
B1 0.13614 0.00307 0.05640
B2 0.28397 -0.05492 0.15572
B3 0.17402 0.02110 0.20779
B4 -0.13614 0.00307 -0.05640
B5 -0.28397 -0.05492 -0.15572
B6 -0.17402 0.02110 -0.20779
F1 0.19047 0.04586 -0.21261
F2 0.23258 0.04448 0.16984
F3 -0.12301 -0.00429 -0.01612
F4 -0.11801 -0.00225 0.10173
F5 0.30089 -0.00489 0.27925
F6 0.20634 0.00239 -0.14461
F7 -0.19047 0.04586 0.21261
F8 -0.02715 0.04617 0.03838
F9 0.12301 -0.00429 0.01612
F10 -0.23258 0.04448 -0.16984
F11 -0.30089 -0.00489 -0.27925
F12 -0.20634 0.00239 0.14461
F13 0.08811 -0.00122 0.03014
F14 -0.06456 -0.09869 0.08071
F15 -0.03365 0.08385 -0.08792
F16 0.11801 -0.00225 -0.10173
F17 0.12006 0.01500 -0.05245
F18 -0.02812 -0.08764 -0.08848
F19 -0.12006 0.01500 0.05245
F20 0.02715 0.04617 -0.03838
F21 0.02812 -0.08764 0.08848
F22 0.06456 -0.09869 -0.08071
F23 -0.08811 -0.00122 -0.03014
F24 0.03365 0.08385 0.08792
Ag1 0.00226 -0.01727 -0.00603
Ag2 -0.00226 -0.01727 0.00603
Pb1 0.03313 0.00924 -0.04131
Pb2 -0.03313 0.00924 0.04131

strain xy +2%
stress -0.0358 -0.0454 -0.0153 0.0191 -0.0009 1.2981
ε∞ 2.180863 2.224614 2.178586 0.001716 0.002292 0.002976
B1 -0.01343 -0.29077 -0.00425
B2 -0.03193 -0.02814 0.09722
B3 0.14046 0.30532 0.00082
B4 -0.03740 0.28892 -0.01240
B5 -0.02927 0.02697 0.09461
B6 0.16176 -0.31386 -0.01397
F1 0.11394 0.08310 -0.04979
F2 -0.07441 -0.13460 -0.03763
F3 -0.00149 0.04417 0.00327
F4 0.01601 -0.03134 -0.00041
F5 -0.02402 -0.09119 -0.00506
F6 0.00750 0.12814 -0.00090
F7 0.11102 -0.08699 -0.05224
F8 0.18027 -0.18486 -0.06356
F9 -0.00282 -0.04382 0.00401
F10 -0.08272 0.13930 -0.03756
F11 -0.02433 0.08999 -0.00660
F12 0.01454 -0.12714 0.00162
F13 -0.09708 -0.04616 -0.00133
F14 -0.25042 -0.24701 0.10713
F15 -0.20861 0.21428 -0.08196
F16 0.01744 0.03051 -0.00147
F17 0.05042 0.06048 -0.03674
F18 0.21174 0.22416 0.08358
F19 0.04628 -0.05386 -0.03409
F20 0.17412 0.17268 -0.05915
F21 0.22708 -0.23942 0.08832
F22 -0.26715 0.26236 0.11930
F23 -0.09651 0.04660 -0.00438
F24 -0.19383 -0.19874 -0.07628
Ag1 -0.03713 0.01961 0.00677
Ag2 -0.03429 -0.01598 0.00645
Pb1 0.01560 -0.00462 -0.02158
Pb2 0.01866 0.00191 -0.01175

strain xy -2%
stress -0.0358 -0.0454 -0.0153 -0.0191 -0.0009 -1.2981
ε∞ 2.180863 2.224614 2.178586 -0.001716 0.002292 -0.002976
B1 0.03740 0.28892 0.01240
B2 0.02927 0.02697 -0.09461
B3 -0.16176 -0.31386 0.01397
B4 0.01343 -0.29077 0.00425
B5 0.03193 -0.02814 -0.09722
B6 -0.14046 0.30532 -0.00082
F1 -0.11102 -0.08699 0.05224
F2 0.08272 0.13930 0.03756
F3 0.00282 -0.04382 -0.00401
F4 -0.01744 0.03051 0.00147
F5 0.02433 0.08999 0.00660
F6 -0.01454 -0.12714 -0.00162
F7 -0.11394 0.08310 0.04979
F8 -0.17412 0.17268 0.05915
F9 0.00149 0.04417 -0.00327
F10 0.07441 -0.13461 0.03763
F11 0.02402 -0.09119 0.00506
F12 -0.00750 0.12814 0.00090
F13 0.09650 0.04660 0.00438
F14 0.26715 0.26236 -0.11930
F15 0.19383 -0.19874 0.07628
F16 -0.01601 -0.03134 0.00041
F17 -0.04628 -0.05386 0.03409
F18 -0.22708 -0.23943 -0.08832
F19 -0.05042 0.06048 0.03674
F20 -0.18027 -0.18486 0.06356
F21 -0.21174 0.22416 -0.08358
F22 0.25042 -0.24701 -0.10713
F23 0.09708 -0.04616 0.00133
F24 0.20861 0.21428 0.08196
Ag1 0.03429 -0.01598 -0.00645
Ag2 0.03713 0.01961 -0.00677
Pb1 -0.01866 0.00191 0.01175
Pb2 -0.01560 -0.00462 0.02158
```

For the strain xx, ε∞ xx has the slope (2.177896 − 2.183753)/0.02 = -0.2928. The slope of the inverse is −ε∞⁻¹ (slope) ε∞⁻¹. Here and for the indices, ε∞ is the unstrained one of the permittivity's run, from a mesh of 3×3×3, whose xx, yy, zz, yz, xz and xy are 2.1818, 2.2256, 2.1794, 0.0000, 0.0023, 0.0000. With the light's pairs xx, yy, zz, yz, xz and xy as rows and the strains as columns, and averaged over the symmetry, p with the atoms held is:

```
 0.062   0.152   0.133   0.000   0.017   0.000
 0.134   0.077   0.130   0.000   0.001   0.000
 0.135   0.150   0.053   0.000  -0.019   0.000
 0.000   0.000   0.000  -0.034   0.000  -0.018
-0.021  -0.001   0.021   0.000  -0.033   0.000
 0.000   0.000   0.000   0.016   0.000  -0.031
```

The strain's forces shift the atoms by the inverse of the force constants times those forces, and the Raman tensors turn the shifts into a further change of ε∞, 4π/V times their product. That adds:

```
 0.150   0.102   0.122   0.000  -0.027   0.000
 0.075   0.149   0.086   0.000  -0.005   0.000
 0.112   0.087   0.145   0.000   0.031   0.000
 0.000   0.000   0.000   0.038   0.000   0.018
 0.030   0.002  -0.031   0.000   0.025   0.000
 0.000   0.000   0.000  -0.014   0.000   0.039
```

So the whole tensor is:

```
 0.212   0.254   0.255   0.000  -0.010   0.000
 0.209   0.226   0.216   0.000  -0.004   0.000
 0.247   0.237   0.198   0.000   0.013   0.000
 0.000   0.000   0.000   0.004   0.000   0.000
 0.009   0.001  -0.010   0.000  -0.008   0.000
 0.000   0.000   0.000   0.002   0.000   0.008
```

The strain yy was repeated from a mesh of 5×4×4, which returned these values of ε∞ for its two senses:

```
2.173578 2.220960 2.171384 0.000000 0.002310 0.000000
2.188057 2.228606 2.185629 0.000000 0.002236 0.000000
```

Its largest entry is p₁₃ = 0.255. The entries with the atoms held miss the crystal's symmetry by up to 0.0000, the tests of the frequencies move the ions' part by up to 0.0008, and the Raman tensors' error by up to 0.0050. That repeat moves its column by up to 0.0002. In quadrature, and rounded up, that is ±0.006. The cutoff and the size of the strains weren't tested.

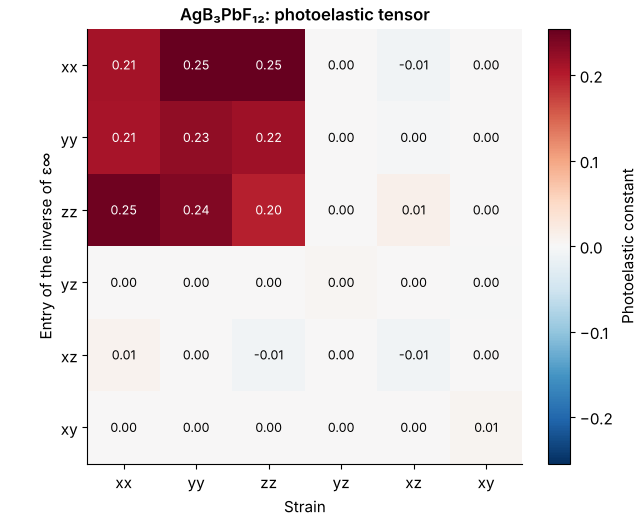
The photoelastic constants of polymorph S1 of AgB3PbF12, with the atoms free: the change of each entry of the inverse of ε∞ for each strain.

The same stresses and forces give the elastic constants in GPa, with the atoms free:

```
39.4  27.8  25.0   0.0   0.2   0.0
27.8  57.7  29.9   0.0  -0.1   0.0
25.0  29.9  34.0   0.0  -0.9   0.0
 0.0   0.0   0.0  16.8   0.0  -0.1
 0.2  -0.1  -0.9   0.0   8.5   0.0
 0.0   0.0   0.0  -0.1   0.0  17.2
```

Their inverse gives the strains for a pressure of 1 GPa as -1.2096, -0.1544, -1.9199, 0.0000, -0.1765, 0.0000%. Through p, ε∞ then changes by 0.03722, 0.03472 and 0.03408 along x, y and z, and over 2n that is 0.01260, 0.01164 and 0.01154 in the index for each GPa.

Sound bends light in proportion to n⁶p²/ρv³. The density ρ is 4466 kg/m³, and the speed v of a compression along each axis, taken as √(C/ρ) with that axis's own constant, is 2972, 3594 and 2760 m/s. With the light's polarisation as rows and the sound's direction as columns, the figures in 10⁻¹⁵ s³/kg are:

```
3.97  3.23  7.17
4.11  2.71  5.46
5.37  2.79  4.33
```

That leaves out the coupling to shear waves along an axis of low symmetry.

The error bars are numerical, and rounded up. They leave out the functional's own error, which is usually the larger, and all effects of temperature.

```
Our DFT code, r²SCAN+rVV10, the stress and forces of a strained cell: 34 atoms (P2_1 at rest), 5×4×4 k-points, 500 eV, 6 s (median of 12 runs) on one NVIDIA GB200 GPU
Our DFT code, r²SCAN, ε∞ of a strained cell: 34 atoms (P2_1 at rest), 3×3×3 k-points, 500 eV, 19 s (median of 12 runs) on one NVIDIA GB200 GPU
Our DFT code, r²SCAN, ε∞ of a strained cell, from a finer mesh: 34 atoms (P2_1 at rest), 5×4×4 k-points, 500 eV, 52 s (median of 2 runs) on one NVIDIA GB200 GPU
```
